# Inelastic neutron scattering: TiBe2Se3O10, polymorph S2

The nominal charges in TiBe2Se3O10 are Ti +4, Be +2, Se +4 and O -2.

The phonons here are calculated in the learned interatomic potential that was used for the structure search.

A neutron that creates a phonon loses that phonon's energy, so the scattering at each momentum transfer Q maps the spectrum. For one mode of angular frequency ω and eigenvector e, the strength is |Σ b·exp(−Q·U·Q/2)·(Q·e)/√m|²·(n + 1)·ħ/(2ω). Σ runs over the primitive cell's N atoms, b is the natural element's coherent scattering length in pymatgen's table, U the atom's mean square displacement, m its mass and n the mode's occupation. The dynamical matrix is taken at Q with the atoms' positions in its phases, so e already holds the phase factor through which the atoms interfere. S(Q, E) is the sum of the strengths in an energy bin, averaged over the directions of Q, and divided by N and by the bin's width. Modes under 0.1 THz are left out.

## Polymorph S2

The phonons are the learned potential's, from a supercell of 3200 atoms. In each of 40 shells of Q, 0.25 1/Å thick, 100 vectors were drawn at random. The table gives S(Q, E) in thousandths of fm² per meV and atom, averaged over ranges of Q in 1/Å. Empty rows are skipped. Below the optical modes the scattering comes from few of the vectors, and is the least sure. Warming fills the low modes, but its thermal factor also weakens every one-phonon line, so the warm spectrum can lie under the cold one at high energies.

| Energy (meV) | 20 K, Q 0 to 2 | 20 K, Q 2 to 4 | 20 K, Q 4 to 6 | 20 K, Q 6 to 8 | 20 K, Q 8 to 10 | 300 K, Q 2 to 10 |
| --- | --- | --- | --- | --- | --- | --- |
| 0.0 to 2.6 | 0.4 | 0.7 | 21.1 | 1.6 | 26.3 | 105.5 |
| 2.6 to 5.2 | 0.8 | 7.0 | 32.1 | 32.7 | 44.9 | 136.3 |
| 5.2 to 7.8 | 2.5 | 15.8 | 61.9 | 98.7 | 171.0 | 260.4 |
| 7.8 to 10.4 | 3.0 | 22.1 | 85.5 | 129.0 | 216.8 | 267.4 |
| 10.4 to 13.1 | 2.8 | 17.8 | 59.4 | 91.1 | 154.4 | 153.0 |
| 13.1 to 15.7 | 3.4 | 23.2 | 76.8 | 120.7 | 202.4 | 172.3 |
| 15.7 to 18.3 | 3.1 | 21.3 | 72.9 | 115.3 | 186.3 | 142.5 |
| 18.3 to 20.9 | 2.2 | 18.3 | 53.2 | 85.1 | 129.5 | 93.8 |
| 20.9 to 23.5 | 1.9 | 15.4 | 43.1 | 70.8 | 115.7 | 74.2 |
| 23.5 to 26.1 | 1.9 | 16.5 | 51.8 | 77.7 | 113.9 | 74.0 |
| 26.1 to 28.7 | 2.0 | 19.7 | 51.9 | 85.4 | 131.5 | 76.4 |
| 28.7 to 31.3 | 1.0 | 9.1 | 25.1 | 40.5 | 61.8 | 34.7 |
| 31.3 to 34.0 | 0.9 | 7.5 | 21.3 | 33.1 | 53.0 | 28.6 |
| 34.0 to 36.6 | 2.0 | 13.5 | 42.7 | 66.0 | 112.1 | 56.6 |
| 36.6 to 39.2 | 1.5 | 9.7 | 28.9 | 47.4 | 77.0 | 38.1 |
| 39.2 to 41.8 | 1.3 | 8.5 | 26.6 | 42.8 | 64.4 | 32.2 |
| 41.8 to 44.4 | 1.5 | 8.4 | 25.0 | 39.7 | 61.1 | 29.5 |
| 44.4 to 47.0 | 0.6 | 3.8 | 9.9 | 16.2 | 28.0 | 12.4 |
| 47.0 to 49.6 | 1.7 | 9.4 | 27.3 | 47.7 | 77.9 | 33.9 |
| 49.6 to 52.2 | 1.2 | 8.0 | 24.3 | 38.4 | 63.9 | 28.2 |
| 52.2 to 54.8 | 1.3 | 7.2 | 22.4 | 37.2 | 53.8 | 25.3 |
| 54.8 to 57.5 | 1.1 | 6.8 | 19.4 | 32.4 | 47.2 | 21.9 |
| 57.5 to 60.1 | 1.0 | 6.6 | 17.7 | 31.0 | 44.7 | 20.7 |
| 60.1 to 62.7 | 1.3 | 8.2 | 22.4 | 42.9 | 57.0 | 27.1 |
| 62.7 to 65.3 | 0.9 | 5.6 | 15.7 | 25.7 | 37.3 | 17.5 |
| 65.3 to 67.9 | 0.7 | 3.5 | 8.9 | 15.4 | 23.6 | 10.6 |
| 67.9 to 70.5 | 0.0 | 0.0 | 0.0 | 0.1 | 0.0 | 0.0 |
| 70.5 to 73.1 | 0.8 | 5.7 | 11.2 | 24.0 | 34.0 | 15.5 |
| 73.1 to 75.7 | 0.4 | 2.4 | 5.6 | 11.3 | 16.2 | 7.3 |
| 75.7 to 78.4 | 0.0 | 0.3 | 0.4 | 1.1 | 2.2 | 0.8 |
| 78.4 to 81.0 | 1.6 | 9.7 | 21.3 | 38.7 | 58.4 | 25.5 |
| 81.0 to 83.6 | 1.2 | 7.6 | 14.4 | 27.9 | 41.5 | 18.6 |
| 83.6 to 86.2 | 0.9 | 7.7 | 15.9 | 30.6 | 43.4 | 19.7 |
| 86.2 to 88.8 | 0.7 | 4.7 | 12.3 | 21.3 | 31.2 | 13.8 |
| 88.8 to 91.4 | 1.1 | 5.7 | 16.4 | 30.0 | 46.2 | 19.0 |
| 91.4 to 94.0 | 1.6 | 10.6 | 24.5 | 49.2 | 65.6 | 29.6 |
| 94.0 to 96.6 | 1.1 | 7.4 | 17.0 | 34.7 | 45.6 | 20.1 |
| 96.6 to 99.2 | 0.7 | 5.6 | 13.6 | 24.9 | 35.6 | 15.2 |
| 99.2 to 101.9 | 0.4 | 3.3 | 6.9 | 13.1 | 20.4 | 8.3 |
| 101.9 to 104.5 | 0.1 | 0.9 | 2.2 | 3.7 | 6.5 | 2.5 |
| 104.5 to 107.1 | 0.3 | 2.4 | 5.1 | 10.1 | 15.1 | 6.1 |
| 107.1 to 109.7 | 0.1 | 1.1 | 2.1 | 4.2 | 6.6 | 2.6 |
| 109.7 to 112.3 | 0.5 | 3.0 | 6.3 | 14.1 | 18.4 | 7.7 |
| 112.3 to 114.9 | 0.3 | 1.9 | 3.3 | 7.2 | 9.1 | 3.9 |
| 114.9 to 117.5 | 0.5 | 3.3 | 6.1 | 15.2 | 18.1 | 7.8 |
| 117.5 to 120.1 | 0.0 | 0.0 | 0.1 | 0.1 | 0.2 | 0.1 |
| 120.1 to 122.8 | 0.4 | 2.5 | 4.7 | 11.7 | 13.2 | 6.1 |
| 122.8 to 125.4 | 0.3 | 2.0 | 3.7 | 8.0 | 10.3 | 4.5 |
| 125.4 to 128.0 | 0.4 | 2.8 | 4.7 | 12.1 | 12.0 | 6.1 |
| 128.0 to 130.6 | 0.0 | 0.3 | 0.3 | 1.3 | 1.8 | 0.7 |
| 130.6 to 133.2 | 0.0 | 0.0 | 0.0 | 0.0 | 0.0 | 0.0 |

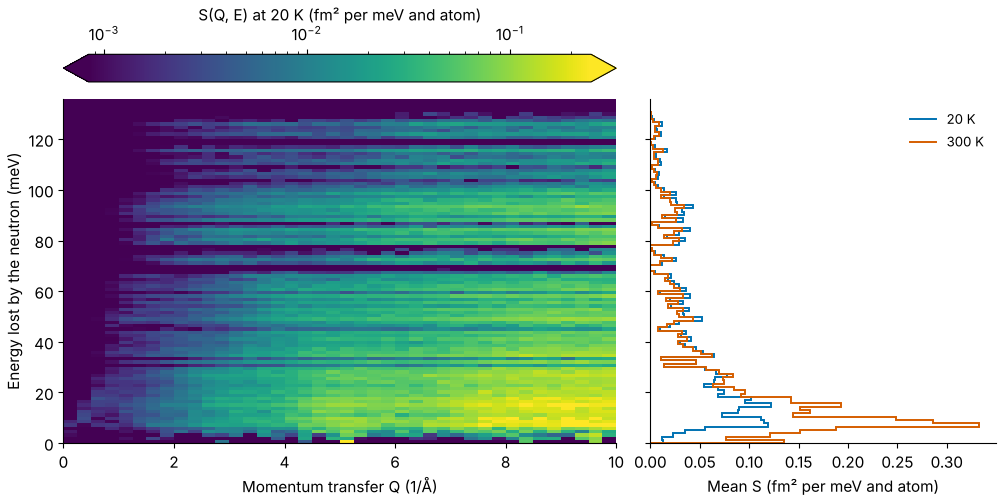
The coherent one-phonon scattering by a powder of S2 at 20 K (left, on a logarithmic scale), and its mean over Q from 2 to 10 1/Å at two temperatures (right). The speckle comes from sampling 100 vectors in each shell of Q.

These are the peaks of the mean spectrum at 20 K. A peak is a bin, 1.31 meV wide, that stands over three combined standard errors above the dip between it and any higher one. The search starts after the first bin that lies wholly above 0.1 THz, and at most the ten highest are listed.

| Energy (meV) | THz | S (fm² per meV and atom) | Standard error of S over ten batches of directions |
| --- | --- | --- | --- |
| 7.2 | 1.74 | 0.1187 | ±0.0049 |
| 15.0 | 3.63 | 0.1218 | ±0.0026 |
| 26.8 | 6.47 | 0.0777 | ±0.0011 |
| 32.0 | 7.74 | 0.0466 | ±0.0009 |
| 34.6 | 8.37 | 0.0640 | ±0.0014 |
| 41.1 | 9.95 | 0.0407 | ±0.0009 |
| 49.0 | 11.84 | 0.0518 | ±0.0009 |
| 58.1 | 14.05 | 0.0402 | ±0.0010 |
| 84.2 | 20.37 | 0.0399 | ±0.0008 |
| 93.4 | 22.58 | 0.0432 | ±0.0010 |

## Limits

The bars cover the sampling alone. Incoherent scattering, absorption, scattering by several phonons and the modes' widths are left out, as is which Q and E an instrument can reach. No separate long-range electric term is added to the phonons, so the splitting of longitudinal from transverse optical modes is missing at Γ and rough near it.
